# Raman spectra of a single crystal: HfMo3F22, polymorph S2

The nominal charges in HfMo3F22 are Hf +4, Mo +6 and F -1.

The modes are from r²SCAN+rVV10, and the response to a field from r²SCAN, in our DFT code.

A single crystal shows a mode's Raman tensor entry by entry. With the laser polarised along i and the analyser along j, a line's area goes as the square of the entry ij, summed over a degenerate mode's partners, times (ν₀ − ν)⁴ (n + 1)/ν, as in a powder. The tensors are those calculated for the Raman spectrum, in the Cartesian axes of the relaxed cell, and are printed in its log.

The largest area is that of the mode at 320 cm⁻¹ (Ag) in the geometry zz, where the squared entry is 3.9763 Å⁴/amu. With that as 100, at 532 nm and 300 K, the areas are:

| cm⁻¹ | Symmetry | xx | yy | zz | yz | xz | xy |
| --- | --- | --- | --- | --- | --- | --- | --- |
| 35.7 | Ag | 0.6 | 0.2 | 0.0 | 0.0 | 1.5 | 5.7 |
| 39.1 | Ag | 0.0 | 0.0 | 1.4 | 0.0 | 0.0 | 0.0 |
| 41.4 | Ag | 4.3 | 1.0 | 1.5 | 0.0 | 0.0 | 0.0 |
| 45.5 | Ag | 0.0 | 0.0 | 0.1 | 0.1 | 0.0 | 0.3 |
| 48.6 | Ag | 0.0 | 0.0 | 0.0 | 0.1 | 0.0 | 0.2 |
| 50.4 | Ag | 0.1 | 0.2 | 1.8 | 0.7 | 0.0 | 0.0 |
| 60.1 | Ag | 0.1 | 0.0 | 0.0 | 0.2 | 0.0 | 0.0 |
| 63.1 | Ag | 0.2 | 0.0 | 0.0 | 0.0 | 0.0 | 0.0 |
| 64.0 | Ag | 0.4 | 0.0 | 0.4 | 0.2 | 0.0 | 0.0 |
| 70.8 | Ag | 0.0 | 0.0 | 0.0 | 0.0 | 0.0 | 0.0 |
| 74.4 | Ag | 0.1 | 0.1 | 0.1 | 0.1 | 0.1 | 0.1 |
| 82.5 | Ag | 0.1 | 0.0 | 0.1 | 0.0 | 0.0 | 0.6 |
| 84.8 | Ag | 0.2 | 0.0 | 0.0 | 0.2 | 0.2 | 0.0 |
| 86.0 | Ag | 0.1 | 0.2 | 0.0 | 0.2 | 0.1 | 0.2 |
| 90.3 | Ag | 0.0 | 0.0 | 0.0 | 0.0 | 0.0 | 0.1 |
| 92.1 | Ag | 0.5 | 0.0 | 0.0 | 0.0 | 0.0 | 0.1 |
| 96.2 | Ag | 0.0 | 1.1 | 0.2 | 0.0 | 0.4 | 0.4 |
| 96.8 | Ag | 0.1 | 0.0 | 0.5 | 0.1 | 0.0 | 0.2 |
| 98.2 | Ag | 0.2 | 0.2 | 0.7 | 0.7 | 0.0 | 0.3 |
| 119.2 | Ag | 0.0 | 0.1 | 0.0 | 0.0 | 0.0 | 0.3 |
| 123.0 | Ag | 5.2 | 2.1 | 5.5 | 0.1 | 1.8 | 0.4 |
| 131.8 | Ag | 0.0 | 0.0 | 0.0 | 0.0 | 0.1 | 0.2 |
| 133.8 | Ag | 0.0 | 0.1 | 0.1 | 0.0 | 0.0 | 0.0 |
| 136.8 | Ag | 3.9 | 2.6 | 0.5 | 1.1 | 0.1 | 0.0 |
| 139.1 | Ag | 0.1 | 0.0 | 0.5 | 0.1 | 0.1 | 0.0 |
| 142.3 | Ag | 0.1 | 0.0 | 0.0 | 0.2 | 0.0 | 0.1 |
| 145.7 | Ag | 0.0 | 1.5 | 0.0 | 0.0 | 0.2 | 0.3 |
| 147.9 | Ag | 2.0 | 1.0 | 0.0 | 0.4 | 0.0 | 0.0 |
| 150.8 | Ag | 0.4 | 0.1 | 0.4 | 0.5 | 0.1 | 0.4 |
| 154.3 | Ag | 0.1 | 0.0 | 0.3 | 0.0 | 0.3 | 0.2 |
| 155.0 | Ag | 0.1 | 0.6 | 0.1 | 0.0 | 0.2 | 0.1 |
| 162.4 | Ag | 0.0 | 0.4 | 0.2 | 0.4 | 0.1 | 0.6 |
| 165.2 | Ag | 0.3 | 0.0 | 0.3 | 0.0 | 0.2 | 0.1 |
| 175.7 | Ag | 0.0 | 0.0 | 0.0 | 0.0 | 0.0 | 0.3 |
| 201.7 | Ag | 10.3 | 1.6 | 0.4 | 0.8 | 1.9 | 0.3 |
| 217.3 | Ag | 1.5 | 0.1 | 4.7 | 1.3 | 0.0 | 0.0 |
| 239.5 | Ag | 0.1 | 0.0 | 0.4 | 0.5 | 0.1 | 0.1 |
| 241.9 | Ag | 0.0 | 0.0 | 0.2 | 0.0 | 0.1 | 0.0 |
| 245.7 | Ag | 0.0 | 0.0 | 0.0 | 0.0 | 0.0 | 0.1 |
| 247.8 | Ag | 0.0 | 0.5 | 0.6 | 0.0 | 0.0 | 0.1 |
| 254.3 | Ag | 0.0 | 0.1 | 0.0 | 0.0 | 0.0 | 0.0 |
| 255.8 | Ag | 0.2 | 0.0 | 0.0 | 0.7 | 0.7 | 0.1 |
| 261.4 | Ag | 0.1 | 0.7 | 0.8 | 0.0 | 0.1 | 1.1 |
| 263.9 | Ag | 0.2 | 0.0 | 0.0 | 0.1 | 0.3 | 0.1 |
| 268.5 | Ag | 0.0 | 0.3 | 0.0 | 0.1 | 0.0 | 0.0 |
| 304.7 | Ag | 0.1 | 0.0 | 0.1 | 0.5 | 0.1 | 0.2 |
| 308.2 | Ag | 0.2 | 0.4 | 1.4 | 2.0 | 2.0 | 3.6 |
| 308.7 | Ag | 23.1 | 5.1 | 4.2 | 0.1 | 6.5 | 0.1 |
| 309.9 | Ag | 30.1 | 36.0 | 0.1 | 1.5 | 7.6 | 8.9 |
| 311.8 | Ag | 17.3 | 8.7 | 1.0 | 1.4 | 7.2 | 0.1 |
| 312.2 | Ag | 0.0 | 1.4 | 1.5 | 10.3 | 5.2 | 17.9 |
| 313.6 | Ag | 1.0 | 8.1 | 14.0 | 7.8 | 8.5 | 34.0 |
| 316.5 | Ag | 3.3 | 13.2 | 3.9 | 3.8 | 3.9 | 2.8 |
| 320.3 | Ag | 33.6 | 15.7 | 100.0 | 46.7 | 0.3 | 0.0 |
| 351.8 | Ag | 0.0 | 0.0 | 0.0 | 0.0 | 0.2 | 1.2 |
| 387.3 | Ag | 0.2 | 0.9 | 1.0 | 0.8 | 1.2 | 0.2 |
| 494.1 | Ag | 1.1 | 3.5 | 7.1 | 0.2 | 0.0 | 0.0 |
| 503.0 | Ag | 0.0 | 0.9 | 1.0 | 1.0 | 0.1 | 0.6 |
| 634.2 | Ag | 0.0 | 7.0 | 6.5 | 7.1 | 1.5 | 9.6 |
| 641.2 | Ag | 15.0 | 12.2 | 1.3 | 3.2 | 27.5 | 1.6 |
| 643.1 | Ag | 5.0 | 22.0 | 6.5 | 4.6 | 0.7 | 15.4 |
| 644.2 | Ag | 1.0 | 0.3 | 3.2 | 3.2 | 6.8 | 0.1 |
| 644.7 | Ag | 2.8 | 0.9 | 2.6 | 5.7 | 5.4 | 2.6 |
| 647.9 | Ag | 0.9 | 4.7 | 0.1 | 0.1 | 1.3 | 1.2 |
| 653.5 | Ag | 0.0 | 0.1 | 0.4 | 0.5 | 0.1 | 0.1 |
| 686.7 | Ag | 9.1 | 10.5 | 10.1 | 0.0 | 1.0 | 0.1 |
| 697.3 | Ag | 0.7 | 0.2 | 0.7 | 0.0 | 0.4 | 0.1 |
| 699.7 | Ag | 0.4 | 0.3 | 0.8 | 0.0 | 0.0 | 0.4 |
| 702.2 | Ag | 1.5 | 3.0 | 3.5 | 0.0 | 0.0 | 0.0 |
| 707.2 | Ag | 0.4 | 0.1 | 0.3 | 0.0 | 0.0 | 0.0 |
| 713.1 | Ag | 0.0 | 0.0 | 0.0 | 0.0 | 0.0 | 0.2 |
| 717.2 | Ag | 0.6 | 1.2 | 0.2 | 0.2 | 0.0 | 0.0 |
| 733.7 | Ag | 30.9 | 26.1 | 25.9 | 0.0 | 0.0 | 0.0 |
| 734.8 | Ag | 73.7 | 76.1 | 67.0 | 0.0 | 0.0 | 0.0 |
| 735.4 | Ag | 65.0 | 68.2 | 64.0 | 0.1 | 0.0 | 0.0 |
| 755.9 | Ag | 3.2 | 2.7 | 4.1 | 0.0 | 0.1 | 0.0 |
| 764.8 | Ag | 0.0 | 0.1 | 0.0 | 0.0 | 0.0 | 0.0 |
| 776.9 | Ag | 0.0 | 0.0 | 0.0 | 0.0 | 0.0 | 0.0 |

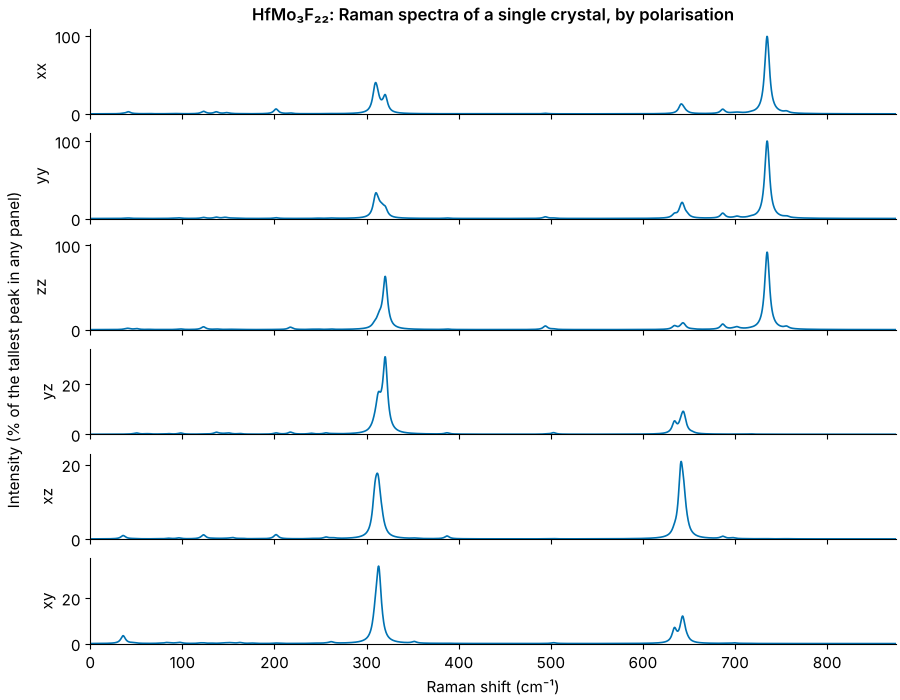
The Raman spectra of a single crystal of polymorph S2 of HfMo3F22 at 532 nm and 300 K, with resonance left out. Each panel's two letters are the Cartesian axes along which the incoming and the scattered light are polarised, and each has its own scale. Lines are drawn 6 cm⁻¹ wide.
